# Photoelasticity: CeV3SbF20, polymorph S1

The nominal charges in CeV3SbF20 are Ce +3, V +4, Sb +5 and F -1.

The modes are from r²SCAN+rVV10 with a Hubbard U of 4.28 eV on Ce and 5.24 eV on V, and the response to a field from HSE06, in our DFT code. The log of the vibrations tells of the spins and the U.

A strain changes the refractive indices. The photoelastic tensor p is the slope of the inverse of ε∞ against the strain.

The relaxed cell was strained in each of the six ways, in both senses, with the atoms held at their fractional places. The stress in GPa, positive in tension, and the forces in eV/Å are from r²SCAN+rVV10 with a Hubbard U of 4.28 eV on Ce and 5.24 eV on V on a mesh of 5×4×3 k-points. ε∞ is from HSE06 on a mesh of 3×2×2. Shears are engineering strains, and tensors are listed as xx, yy, zz, yz, xz and xy. Our DFT code returned:

```
strain xx +1%
stress 1.8763 0.9921 0.7048 0.0477 -0.0513 0.0209
ε∞ 2.362642 2.339206 2.286776 0.012644 0.029030 0.002904
F1 0.00253 -0.02972 -0.01575
F2 0.00152 0.01650 0.02525
F3 0.00110 -0.01431 0.01380
F4 0.18657 0.10069 0.09831
F5 -0.10479 0.07080 0.00383
F6 -0.00143 -0.01015 -0.00417
F7 -0.19169 -0.15695 -0.00290
F8 -0.13689 -0.03683 -0.05755
F9 -0.25133 0.10517 0.11718
F10 0.03203 -0.04606 -0.05246
F11 0.09211 -0.02970 0.06391
F12 0.21890 -0.07514 -0.13671
F13 0.09137 0.07581 -0.00771
F14 -0.02015 -0.04181 -0.05573
F15 0.00738 0.01379 0.05781
F16 0.09458 -0.01734 -0.01287
F17 0.05707 0.04933 0.00628
F18 -0.00307 0.00753 -0.03178
F19 -0.09680 -0.02729 0.05951
F20 -0.08227 0.07120 -0.00205
V1 -0.00455 -0.01341 -0.06454
V2 -0.00824 0.06161 -0.05572
V3 0.12070 -0.00969 0.04691
Sb1 -0.01903 -0.10059 0.00974
Ce1 0.01435 0.03662 -0.00261

strain xx -1%
stress -1.9708 -1.0687 -0.7570 -0.0513 0.0563 -0.0189
ε∞ 2.356640 2.355558 2.301962 0.011814 0.028953 0.002406
F1 -0.00291 0.03375 0.01694
F2 -0.00231 -0.01657 -0.02719
F3 -0.00059 0.01451 -0.01302
F4 -0.19321 -0.10669 -0.10347
F5 0.10939 -0.07575 -0.00463
F6 0.00208 0.00987 0.00289
F7 0.19832 0.16272 0.00304
F8 0.14363 0.04027 0.06037
F9 0.26417 -0.11296 -0.12499
F10 -0.03441 0.04953 0.05735
F11 -0.09628 0.03158 -0.06720
F12 -0.22841 0.08092 0.14459
F13 -0.09499 -0.08061 0.00963
F14 0.02095 0.04472 0.06117
F15 -0.00688 -0.01321 -0.05838
F16 -0.10162 0.02095 0.01044
F17 -0.05834 -0.05076 -0.00729
F18 0.00345 -0.00776 0.03328
F19 0.10184 0.02910 -0.06347
F20 0.08565 -0.07505 0.00346
V1 0.00555 0.01097 0.06806
V2 0.00909 -0.06772 0.05764
V3 -0.12272 0.01060 -0.05172
Sb1 0.01556 0.10559 -0.00864
Ce1 -0.01699 -0.03793 0.00112

strain yy +1%
stress 0.9961 1.8071 0.8136 0.0275 0.0334 0.0424
ε∞ 2.352964 2.351605 2.288407 0.011881 0.029023 0.002594
F1 0.00021 -0.16592 -0.15158
F2 -0.00099 0.24285 0.13860
F3 -0.00418 -0.28357 0.16272
F4 0.08191 0.11013 0.06980
F5 -0.06048 0.09004 -0.00008
F6 -0.00192 -0.05531 0.01757
F7 -0.16625 -0.24733 -0.00397
F8 -0.04424 -0.03736 -0.02093
F9 -0.06621 0.07352 0.04304
F10 0.04363 -0.06404 -0.02278
F11 0.02105 -0.01820 0.04320
F12 0.05082 -0.04616 -0.04429
F13 0.06695 0.10855 0.00547
F14 -0.04253 -0.06361 -0.02123
F15 0.01244 0.05730 0.09465
F16 0.05674 0.06042 -0.06724
F17 0.03854 0.06093 0.00541
F18 -0.00174 0.01132 -0.04831
F19 -0.02179 -0.01426 0.04066
F20 -0.06119 0.10459 0.00924
V1 -0.00565 0.00916 -0.06616
V2 -0.00229 -0.05789 -0.04920
V3 0.09830 0.11651 -0.02774
Sb1 0.00457 0.04146 -0.09298
Ce1 0.00430 -0.03304 -0.01388

strain yy -1%
stress -1.0646 -1.8988 -0.8707 -0.0263 -0.0357 -0.0450
ε∞ 2.366110 2.343110 2.300102 0.012533 0.028883 0.002677
F1 -0.00045 0.17422 0.16090
F2 0.00056 -0.25635 -0.15279
F3 0.00500 0.30039 -0.17629
F4 -0.08437 -0.11296 -0.07144
F5 0.06366 -0.09400 0.00112
F6 0.00251 0.05560 -0.01900
F7 0.17685 0.25736 0.00335
F8 0.04540 0.03875 0.01808
F9 0.06688 -0.07356 -0.04329
F10 -0.04883 0.06930 0.02436
F11 -0.01896 0.01604 -0.04374
F12 -0.05183 0.04717 0.04403
F13 -0.07086 -0.11383 -0.00552
F14 0.04715 0.06879 0.02285
F15 -0.01201 -0.05764 -0.09590
F16 -0.06030 -0.06679 0.07220
F17 -0.03957 -0.06261 -0.00479
F18 0.00212 -0.01094 0.05002
F19 0.01949 0.01136 -0.04126
F20 0.06526 -0.10912 -0.00980
V1 0.00651 -0.01053 0.06916
V2 0.00324 0.06575 0.05761
V3 -0.10685 -0.12412 0.02649
Sb1 -0.00420 -0.04861 0.10023
Ce1 -0.00639 0.03636 0.01341

strain zz +1%
stress 0.7083 0.8141 2.1760 0.1770 0.0464 0.0485
ε∞ 2.353719 2.342038 2.299160 0.011465 0.028960 0.002646
F1 0.00057 -0.17983 -0.30063
F2 -0.00483 0.11473 0.11099
F3 -0.00284 -0.13294 0.13608
F4 0.08608 0.07147 0.12693
F5 0.00880 -0.00402 0.03496
F6 0.01475 -0.06359 0.13004
F7 -0.04284 -0.04306 0.01505
F8 -0.08221 -0.02758 -0.04490
F9 -0.08516 0.04707 0.11137
F10 -0.02883 -0.00366 -0.08099
F11 0.04698 -0.02557 0.05988
F12 0.11584 -0.06615 -0.13500
F13 -0.01025 0.00871 -0.03920
F14 0.02972 -0.00085 -0.07304
F15 0.04988 0.12723 0.40982
F16 0.01383 0.03823 -0.07623
F17 0.01341 0.02289 0.01384
F18 -0.01538 0.08825 -0.53349
F19 -0.04884 -0.01919 0.06099
F20 0.00693 0.01143 -0.02511
V1 0.01773 -0.07367 0.26967
V2 0.00680 0.10391 0.15989
V3 -0.06120 -0.12606 -0.22807
Sb1 -0.01357 0.08559 -0.02322
Ce1 -0.01536 0.04674 -0.07966

strain zz -1%
stress -0.7534 -0.8703 -2.3337 -0.1883 -0.0520 -0.0532
ε∞ 2.365164 2.352489 2.289469 0.012957 0.028948 0.002619
F1 -0.00075 0.19603 0.31623
F2 0.00454 -0.11979 -0.11463
F3 0.00322 0.13858 -0.13818
F4 -0.08890 -0.07477 -0.12924
F5 -0.01115 0.00543 -0.03731
F6 -0.01641 0.07246 -0.14153
F7 0.04446 0.04279 -0.01689
F8 0.08584 0.02661 0.03853
F9 0.08686 -0.04828 -0.11303
F10 0.02834 0.00487 0.08412
F11 -0.04889 0.02722 -0.06023
F12 -0.12135 0.07025 0.13752
F13 0.01413 -0.00740 0.04278
F14 -0.02988 0.00176 0.07544
F15 -0.05408 -0.13982 -0.44288
F16 -0.01358 -0.04314 0.07806
F17 -0.01116 -0.02147 -0.01534
F18 0.01771 -0.09802 0.58608
F19 0.05079 0.02012 -0.06154
F20 -0.00954 -0.01033 0.02753
V1 -0.01913 0.07393 -0.29367
V2 -0.00644 -0.11863 -0.17009
V3 0.06571 0.13755 0.24259
Sb1 0.01522 -0.09019 0.01967
Ce1 0.01441 -0.04570 0.08599

strain yz +2%
stress 0.0672 0.0098 0.3183 1.6492 0.0726 0.1039
ε∞ 2.362362 2.349328 2.295574 0.021696 0.029024 0.003269
F1 0.00192 -0.29069 -0.37098
F2 0.00107 0.26467 0.16819
F3 0.00325 0.38498 -0.29647
F4 0.14653 0.16109 0.16597
F5 0.01323 -0.03282 0.00390
F6 -0.02477 0.04090 -0.12624
F7 -0.03776 -0.03011 -0.03712
F8 -0.09191 -0.04658 -0.06056
F9 -0.11805 0.10784 0.11042
F10 0.02273 -0.04601 -0.01334
F11 -0.06221 0.06607 -0.09135
F12 0.11063 -0.09312 -0.12972
F13 0.02000 0.03364 0.02221
F14 -0.02103 -0.04248 -0.01453
F15 0.04048 0.14023 0.26461
F16 -0.02563 -0.15036 0.14317
F17 0.02524 0.01350 0.02517
F18 0.00700 -0.07167 0.19284
F19 0.05342 0.05781 -0.07555
F20 -0.02288 0.03726 0.03298
V1 -0.00285 -0.19674 -0.17756
V2 0.00934 -0.08237 0.31168
V3 0.06261 0.00761 -0.31053
Sb1 -0.07141 -0.23635 0.11833
Ce1 -0.03894 0.00372 0.14448

strain yz -2%
stress -0.1308 -0.0975 -0.4128 -1.6556 -0.0777 -0.1056
ε∞ 2.356781 2.345513 2.293292 0.002827 0.028995 0.002035
F1 -0.00216 0.32286 0.41315
F2 -0.00106 -0.29246 -0.18600
F3 -0.00224 -0.34908 0.27261
F4 -0.15684 -0.16944 -0.17420
F5 -0.01509 0.03268 -0.00924
F6 0.02508 -0.03429 0.12094
F7 0.03862 0.02799 0.03528
F8 0.09725 0.04587 0.05752
F9 0.12386 -0.11169 -0.11427
F10 -0.02179 0.04467 0.01709
F11 0.05719 -0.06058 0.08823
F12 -0.11629 0.09475 0.13614
F13 -0.01872 -0.03445 -0.01717
F14 0.01969 0.04136 0.01834
F15 -0.04179 -0.14280 -0.27928
F16 0.02582 0.13095 -0.12752
F17 -0.02423 -0.01524 -0.02901
F18 -0.00659 0.07187 -0.18480
F19 -0.04881 -0.05337 0.07251
F20 0.02338 -0.03871 -0.02949
V1 0.00206 0.19362 0.17587
V2 -0.00787 0.07606 -0.33778
V3 -0.05848 -0.00231 0.31974
Sb1 0.07112 0.22767 -0.10854
Ce1 0.03788 -0.00586 -0.13014

strain xz +2%
stress -0.1472 0.0366 0.0659 0.0680 1.4346 0.0722
ε∞ 2.360709 2.347272 2.295386 0.012765 0.037276 0.003684
F1 -0.03347 0.00345 0.00237
F2 0.06197 -0.00176 -0.00939
F3 0.03685 -0.00204 -0.00300
F4 0.22450 0.14559 0.18464
F5 -0.04082 0.02923 -0.00172
F6 0.01986 -0.02643 0.01245
F7 -0.00406 -0.00205 -0.05027
F8 -0.15785 -0.06407 -0.14247
F9 0.27654 -0.12747 -0.18880
F10 -0.08593 0.02579 -0.04399
F11 0.11986 -0.05659 0.12046
F12 -0.29396 0.12532 0.27768
F13 0.02996 0.04343 0.00157
F14 -0.10332 -0.02882 0.05090
F15 0.07658 0.03947 0.08301
F16 -0.02592 0.00209 0.02556
F17 0.00311 0.00207 0.01710
F18 -0.04147 0.00615 -0.02901
F19 0.11591 0.05218 -0.12219
F20 0.02515 -0.04405 -0.00467
V1 -0.25271 0.00315 0.04369
V2 -0.14420 0.00466 0.00815
V3 0.17569 0.01292 -0.11341
Sb1 -0.02121 -0.08933 -0.07669
Ce1 0.03896 -0.05282 -0.04200

strain xz -2%
stress 0.0679 -0.1017 -0.1306 -0.0822 -1.4283 -0.0684
ε∞ 2.358652 2.347536 2.293445 0.011674 0.020576 0.001578
F1 0.03291 -0.00186 0.00085
F2 -0.06200 -0.00100 0.00408
F3 -0.03661 0.00093 0.00364
F4 -0.23955 -0.15994 -0.19715
F5 0.03613 -0.02645 -0.00565
F6 -0.02038 0.02688 -0.01440
F7 0.00179 0.00046 0.04810
F8 0.17453 0.07433 0.15469
F9 -0.25826 0.11641 0.17705
F10 0.09426 -0.02738 0.05361
F11 -0.12963 0.06353 -0.12748
F12 0.26978 -0.10966 -0.25678
F13 -0.02360 -0.04346 0.00796
F14 0.09384 0.02682 -0.04122
F15 -0.07477 -0.03799 -0.08567
F16 0.02600 -0.00194 -0.02425
F17 0.00242 -0.00031 -0.02257
F18 0.04116 -0.00738 0.03036
F19 -0.10616 -0.04672 0.11688
F20 -0.03049 0.04372 0.01333
V1 0.25328 0.00785 -0.04672
V2 0.14603 -0.01396 -0.00454
V3 -0.17531 -0.00497 0.11330
Sb1 0.02798 0.09124 0.06054
Ce1 -0.04335 0.03091 0.04202

strain xy +2%
stress -0.0355 0.0258 0.0639 0.1078 0.0718 2.1175
ε∞ 2.361243 2.350161 2.295393 0.012719 0.030982 0.010373
F1 -0.05925 0.00542 0.00530
F2 0.02882 0.00167 0.00453
F3 -0.05562 -0.00471 0.00514
F4 0.22226 0.18266 0.14179
F5 0.14158 -0.14615 0.00657
F6 -0.02419 -0.00636 -0.04274
F7 -0.26927 -0.32127 -0.01155
F8 -0.12614 -0.09272 -0.07086
F9 0.23112 -0.16573 -0.11987
F10 -0.08572 0.07531 0.06042
F11 -0.09541 0.04439 -0.08704
F12 -0.16099 0.12223 0.12102
F13 0.15741 0.15382 0.01469
F14 -0.07043 -0.06276 -0.05105
F15 0.02570 0.03585 0.08246
F16 -0.05170 0.08268 0.01468
F17 0.09760 0.09718 0.01090
F18 0.01099 -0.00344 0.01177
F19 -0.09993 -0.04296 0.07601
F20 0.15460 -0.15657 -0.02295
V1 -0.03398 -0.01528 0.01307
V2 0.11903 -0.01969 0.00057
V3 -0.05963 0.20498 -0.01757
Sb1 -0.16220 0.03428 -0.10224
Ce1 0.16536 -0.00276 -0.04306

strain xy -2%
stress -0.1152 -0.1493 -0.1391 -0.1017 -0.0686 -2.1255
ε∞ 2.358283 2.344910 2.293371 0.011706 0.026928 -0.005051
F1 0.05900 0.00024 -0.00576
F2 -0.02941 0.00413 -0.00422
F3 0.05586 0.00369 -0.00203
F4 -0.23535 -0.19513 -0.15496
F5 -0.12488 0.13257 -0.00383
F6 0.02433 0.00787 0.04036
F7 0.29759 0.35312 0.01140
F8 0.13194 0.09817 0.07494
F9 -0.21730 0.15630 0.11010
F10 0.07286 -0.06057 -0.05333
F11 0.09185 -0.04583 0.07944
F12 0.15438 -0.12002 -0.11467
F13 -0.17402 -0.17374 -0.01735
F14 0.08183 0.07737 0.05825
F15 -0.02392 -0.03544 -0.08657
F16 0.03621 -0.07282 -0.01654
F17 -0.10660 -0.10793 -0.01053
F18 -0.01040 0.00505 -0.00790
F19 0.10370 0.04056 -0.08326
F20 -0.13978 0.13855 0.01968
V1 0.03658 0.00958 0.00260
V2 -0.11751 0.00478 0.00903
V3 0.03903 -0.22155 0.00363
Sb1 0.16424 -0.01788 0.10938
Ce1 -0.17023 0.01898 0.04211
```

For the strain xx, ε∞ xx has the slope (2.362642 − 2.356640)/0.02 = 0.3001. The slope of the inverse is −ε∞⁻¹ (slope) ε∞⁻¹. Here and for the indices, ε∞ is the unstrained one of the permittivity's run, from a mesh of 3×2×2, whose xx, yy, zz, yz, xz and xy are 2.3594, 2.3472, 2.2941, 0.0122, 0.0290, 0.0027. With the light's pairs xx, yy, zz, yz, xz and xy as rows and the strains as columns, and averaged over the symmetry, p with the atoms held is:

```
-0.054   0.118   0.103  -0.025  -0.007  -0.013
 0.149  -0.077   0.095  -0.016   0.001  -0.024
 0.144   0.111  -0.092  -0.010  -0.007  -0.009
-0.009   0.006   0.014  -0.087  -0.005  -0.004
-0.002  -0.004   0.000   0.000  -0.077  -0.018
-0.004   0.001  -0.001  -0.004  -0.009  -0.069
```

The strain's forces shift the atoms by the inverse of the force constants times those forces, and the Raman tensors turn the shifts into a further change of ε∞, 4π/V times their product. That adds:

```
 0.217   0.155   0.156   0.016   0.000   0.021
 0.170   0.305   0.163   0.036  -0.003   0.027
 0.145   0.152   0.405   0.027   0.010   0.013
-0.016   0.008   0.013   0.077   0.007   0.009
 0.015   0.005  -0.013   0.001   0.064   0.006
 0.011   0.001   0.007   0.006   0.003   0.059
```

So the whole tensor is:

```
 0.163   0.273   0.259  -0.009  -0.007   0.009
 0.319   0.228   0.257   0.020  -0.002   0.003
 0.289   0.263   0.313   0.018   0.003   0.004
-0.025   0.014   0.027  -0.010   0.002   0.005
 0.014   0.001  -0.014   0.002  -0.013  -0.012
 0.007   0.002   0.007   0.002  -0.006  -0.011
```

The strain xx was repeated from a mesh of 4×3×3, which returned these values of ε∞ for its two senses:

```
2.365573 2.342064 2.287781 0.012928 0.029185 0.004515
2.359692 2.358518 2.302992 0.012113 0.029128 0.004058
```

Its largest entry is p₂₁ = 0.319. The tests of the frequencies move the ions' part by up to 0.0013, and an error of 1% in every Raman tensor, half of the largest change that the finer mesh made in a tensor's square, by up to 0.0048. That repeat moves its column by up to 0.0011. In quadrature, and rounded up, that is ±0.006. The cutoff and the size of the strains weren't tested.

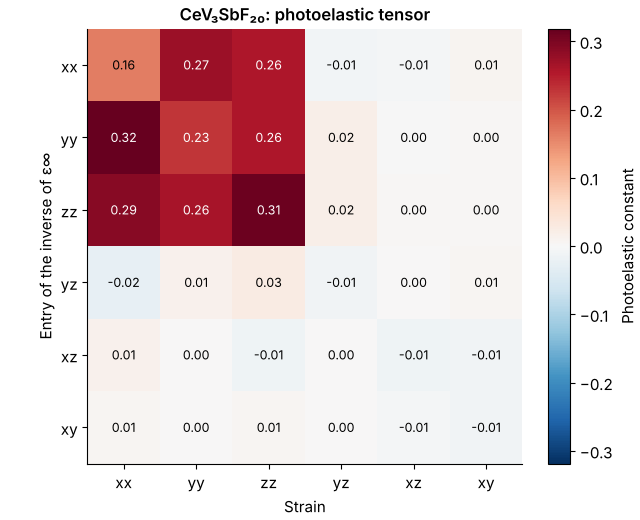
The photoelastic constants of polymorph S1 of CeV3SbF20, with the atoms free: the change of each entry of the inverse of ε∞ for each strain.

The same stresses and forces give the elastic constants in GPa, with the atoms free:

```
67.5  34.9  15.3  -4.6   5.6  -0.5
34.9  48.1  16.0  -5.0   1.9  -5.9
15.3  16.0  28.6   2.9   2.7   1.4
-4.6  -5.0   2.9  18.9   2.3   1.4
 5.6   1.9   2.7   2.3  14.5   1.6
-0.5  -5.9   1.4   1.4   1.6  38.0
```

Their inverse gives the strains for a pressure of 1 GPa as -0.4822, -0.8174, -2.8536, 0.0053, 0.8314, -0.0618%. Through p, ε∞ then changes by 0.05825, 0.05930 and 0.06553 along x, y and z, and over 2n that is 0.01896, 0.01935 and 0.02163 in the index for each GPa.

Sound bends light in proportion to n⁶p²/ρv³. The density ρ is 3780 kg/m³, and the speed v of a compression along each axis, taken as √(C/ρ) with that axis's own constant, is 4227, 3566 and 2752 m/s. With the light's polarisation as rows and the sound's direction as columns, the figures in 10⁻¹⁵ s³/kg are:

```
 1.23   5.71  11.15
 4.60   3.90  10.86
 3.54   4.87  14.98
```

That leaves out the coupling to shear waves along an axis of low symmetry.

The error bars are numerical, and rounded up. They leave out the functional's own error, which is usually the larger, and all effects of temperature.

```
Our DFT code, r²SCAN+rVV10+U with spin, the stress and forces of a strained cell: 25 atoms (P1 at rest), 5×4×3 k-points, 500 eV, 26 s (median of 12 runs) on one NVIDIA GB200 GPU
Our DFT code, HSE06 with spin, ε∞ of a strained cell: 25 atoms (P1 at rest), 3×2×2 k-points, 500 eV, 155 s (median of 12 runs) on one NVIDIA GB200 GPU
Our DFT code, HSE06 with spin, ε∞ of a strained cell, from a finer mesh: 25 atoms (P1 at rest), 4×3×3 k-points, 500 eV, 7.6 min (median of 2 runs) on one NVIDIA GB200 GPU
```
